# Infrared spectrum and reflectivity: ZnSb12O19, polymorph S1

The nominal charges in ZnSb12O19 are Zn +2, Sb +3 and O -2.

## The lines

A vibration absorbs infrared light if it moves charge. Its dipole p is the sum over the atoms of the Born charge times the mass-weighted eigenvector over the root of the mass. The modes are from r²SCAN+rVV10 and the Born charges from r²SCAN, both in our DFT code. A line's strength, averaged over directions, is 974.88 |p|² in km/mol of cells, with p in e/√amu. For the strongest, at 659 cm⁻¹ (A), that is 974.88 × 2.53265 = 2469.0 km/mol, or 1234.5 for each of the cell's 2 formula units.

| cm⁻¹ | µm | Symmetry | Strength (km/mol per formula unit) | Share of all (%) | Share along x, y, z (%) | Kinetic energy and motion |
| --- | --- | --- | --- | --- | --- | --- |
| 36.2 | 276.5 | A | 35.2 | 0.1 | 74 3 23 | Sb 80%, O 16% |
| 38.5 | 259.7 | A | 4.78 | 0.0 | 51 0 49 | Sb 81%, O 16% |
| 40.7 | 245.7 | A | 17.1 | 0.1 | 21 25 54 | Sb 84% |
| 42.7 | 234.2 | A | 28.4 | 0.1 | 75 23 1 | Sb 84% |
| 44.9 | 222.6 | A | 14.5 | 0.1 | 0 99 0 | Sb 85% |
| 47.2 | 211.9 | A | 8.98 | 0.0 | 4 95 1 | Sb 79%, O 17% |
| 48.9 | 204.6 | A | 36.4 | 0.1 | 63 27 11 | Sb 83% |
| 50.6 | 197.7 | A | 9.72 | 0.0 | 3 60 37 | Sb 86% |
| 52.8 | 189.5 | A | 13.4 | 0.0 | 89 10 1 | Sb 85% |
| 55.4 | 180.6 | A | 9.97 | 0.0 | 6 28 66 | Sb 79%, O 18% |
| 57.1 | 175.2 | A | 2.15 | 0.0 | 8 47 45 | Sb 84% |
| 59.3 | 168.5 | A | 15.0 | 0.1 | 94 1 5 | Sb 83% |
| 61.8 | 161.8 | A | 5.92 | 0.0 | 19 6 75 | Sb 79%, O 15% |
| 62.3 | 160.5 | A | 12.2 | 0.0 | 10 67 23 | Sb 78%, O 20% |
| 64.0 | 156.1 | A | 3.43 | 0.0 | 39 55 6 | Sb 80% |
| 68.0 | 147.2 | A | 32.7 | 0.1 | 63 10 26 | Sb 75%, O 17% |
| 69.9 | 143.1 | A | 11.8 | 0.0 | 33 22 45 | Sb 85% |
| 71.3 | 140.3 | A | 27.2 | 0.1 | 63 5 31 | Sb 81%, O 16% |
| 72.2 | 138.5 | A | 4.27 | 0.0 | 13 9 78 | Sb 82%, O 17% |
| 76.7 | 130.5 | A | 7.84 | 0.0 | 9 62 29 | Sb 81%, O 17% |
| 77.3 | 129.4 | A | 32.9 | 0.1 | 19 54 28 | Sb 76%, O 21% |
| 81.0 | 123.4 | A | 15.3 | 0.1 | 25 13 61 | Sb 77%, O 21% |
| 81.9 | 122.1 | A | 30.2 | 0.1 | 3 67 29 | Sb 79%, O 19% |
| 84.4 | 118.5 | A | 37.6 | 0.1 | 70 20 9 | Sb 74%, O 23% |
| 85.4 | 117.2 | A | 2.26 | 0.0 | 39 1 60 | Sb 78%, O 19% |
| 88.4 | 113.2 | A | 9.89 | 0.0 | 0 99 0 | Sb 80%, O 19% |
| 90.7 | 110.2 | A | 0.961 | 0.0 | 2 19 79 | Sb 66%, O 25% |
| 91.1 | 109.7 | A | 16.1 | 0.1 | 89 1 10 | Sb 73%, O 19% |
| 93.0 | 107.5 | A | 16.4 | 0.1 | 8 54 38 | Sb 64%, O 30% |
| 96.7 | 103.4 | A | 5.90 | 0.0 | 10 5 85 | Sb 64%, O 22% |
| 97.5 | 102.6 | A | 31.1 | 0.1 | 2 84 14 | Sb 71%, O 26% |
| 100.2 | 99.8 | A | 8.68 | 0.0 | 50 6 45 | Sb 67%, O 27% |
| 101.4 | 98.6 | A | 8.06 | 0.0 | 22 21 57 | Sb 64%, O 34% |
| 103.7 | 96.4 | A | 10.0 | 0.0 | 17 80 2 | Sb 57%, O 40% |
| 105.6 | 94.7 | A | 96.4 | 0.3 | 83 0 17 | Sb 61%, O 27% |
| 107.1 | 93.4 | A | 18.0 | 0.1 | 93 2 6 | Sb 70%, O 25% |
| 109.9 | 91.0 | A | 22.6 | 0.1 | 66 27 7 | Sb 66%, O 22% |
| 111.0 | 90.1 | A | 14.9 | 0.1 | 46 0 54 | Sb 69%, O 25% |
| 112.7 | 88.7 | A | 9.60 | 0.0 | 1 87 12 | Sb 51%, O 43% |
| 114.5 | 87.4 | A | 3.27 | 0.0 | 0 2 98 | Sb 73%, O 22% |
| 118.6 | 84.3 | A | 24.6 | 0.1 | 87 6 7 | Sb 69%, O 25% |
| 119.6 | 83.6 | A | 21.2 | 0.1 | 28 15 57 | Sb 64%, O 33% |
| 123.7 | 80.8 | A | 2.44 | 0.0 | 35 2 64 | Sb 56%, O 39% |
| 126.1 | 79.3 | A | 56.2 | 0.2 | 88 4 8 | Sb 61%, O 29% |
| 129.5 | 77.2 | A | 49.5 | 0.2 | 36 58 6 | Sb 69%, O 21% |
| 130.0 | 76.9 | A | 52.8 | 0.2 | 68 28 4 | Sb 68%, O 31% |
| 131.1 | 76.3 | A | 39.6 | 0.1 | 100 0 0 | Sb 61%, O 38% |
| 134.2 | 74.5 | A | 65.9 | 0.2 | 6 24 70 | Sb 60%, O 33% |
| 138.0 | 72.5 | A | 29.9 | 0.1 | 23 51 26 | Sb 61%, O 37% |
| 139.2 | 71.9 | A | 14.6 | 0.1 | 8 4 89 | Sb 59%, O 39% |
| 140.5 | 71.2 | A | 15.7 | 0.1 | 61 38 1 | Sb 62%, O 29% |
| 141.8 | 70.5 | A | 13.4 | 0.0 | 42 53 5 | Sb 58%, O 31% |
| 145.3 | 68.8 | A | 54.7 | 0.2 | 86 9 6 | Sb 61%, O 37% |
| 146.0 | 68.5 | A | 3.87 | 0.0 | 78 0 22 | Sb 56%, O 42% |
| 149.4 | 66.9 | A | 3.10 | 0.0 | 56 39 5 | Sb 68%, O 30% |
| 151.4 | 66.1 | A | 33.4 | 0.1 | 41 57 2 | Sb 59%, O 34% |
| 153.1 | 65.3 | A | 102 | 0.4 | 90 2 8 | Sb 51%, O 41% |
| 154.0 | 64.9 | A | 52.1 | 0.2 | 36 61 2 | Sb 71%, O 27% |
| 156.6 | 63.8 | A | 55.9 | 0.2 | 16 41 43 | Sb 64%, O 33% |
| 157.9 | 63.3 | A | 3.28 | 0.0 | 2 68 30 | Sb 62%, O 33% |
| 160.3 | 62.4 | A | 43.0 | 0.2 | 91 7 3 | Sb 67%, O 25% |
| 164.6 | 60.8 | A | 20.0 | 0.1 | 7 26 68 | Sb 62%, O 28% |
| 165.7 | 60.3 | A | 5.93 | 0.0 | 40 52 8 | Sb 49%, O 45% |
| 167.4 | 59.7 | A | 26.5 | 0.1 | 0 99 1 | Sb 62%, O 36% |
| 168.8 | 59.3 | A | 28.3 | 0.1 | 1 26 73 | Sb 56%, O 32% |
| 170.4 | 58.7 | A | 96.8 | 0.3 | 93 6 1 | Sb 49%, O 46% |
| 170.9 | 58.5 | A | 34.6 | 0.1 | 46 1 54 | Sb 65%, O 32% |
| 173.4 | 57.7 | A | 25.6 | 0.1 | 95 5 0 | Sb 52%, O 47% |
| 176.6 | 56.6 | A | 3.05 | 0.0 | 28 52 20 | O 62%, Sb 33% |
| 179.7 | 55.7 | A | 4.59 | 0.0 | 44 53 3 | Sb 50%, O 48% |
| 181.4 | 55.1 | A | 19.0 | 0.1 | 33 1 66 | O 56%, Sb 42% |
| 183.7 | 54.4 | A | 23.3 | 0.1 | 3 28 69 | Sb 58%, O 37% |
| 186.6 | 53.6 | A | 41.8 | 0.1 | 2 0 97 | Sb 49%, O 42% |
| 187.9 | 53.2 | A | 31.2 | 0.1 | 74 10 16 | Sb 56%, O 33% |
| 188.8 | 53.0 | A | 28.7 | 0.1 | 19 72 8 | O 45%, Sb 40%, Zn 15% |
| 193.4 | 51.7 | A | 64.7 | 0.2 | 98 1 1 | Sb 52%, O 42% |
| 195.2 | 51.2 | A | 64.3 | 0.2 | 5 27 68 | Sb 50%, O 43% |
| 196.7 | 50.8 | A | 1.86 | 0.0 | 34 50 16 | O 49%, Sb 46% |
| 199.8 | 50.1 | A | 50.1 | 0.2 | 33 0 67 | Sb 57%, O 38% |
| 199.9 | 50.0 | A | 135 | 0.5 | 19 2 79 | Sb 57%, O 36% |
| 207.6 | 48.2 | A | 7.88 | 0.0 | 45 31 24 | Sb 54%, O 43% |
| 208.4 | 48.0 | A | 32.4 | 0.1 | 6 94 0 | Sb 49%, O 43% |
| 211.0 | 47.4 | A | 55.7 | 0.2 | 0 0 100 | O 49%, Sb 47% |
| 214.3 | 46.7 | A | 71.3 | 0.3 | 40 11 49 | O 62%, Sb 32% |
| 216.5 | 46.2 | A | 95.9 | 0.3 | 67 33 0 | O 56%, Sb 36% |
| 219.0 | 45.7 | A | 74.0 | 0.3 | 18 36 46 | O 52%, Sb 38% |
| 221.8 | 45.1 | A | 16.2 | 0.1 | 98 1 1 | O 56%, Sb 39% |
| 225.7 | 44.3 | A | 17.0 | 0.1 | 43 26 31 | O 55%, Sb 35% |
| 228.0 | 43.9 | A | 46.8 | 0.2 | 62 37 1 | O 51%, Sb 42% |
| 231.3 | 43.2 | A | 48.5 | 0.2 | 92 1 6 | O 57%, Sb 36% |
| 233.0 | 42.9 | A | 33.6 | 0.1 | 95 4 1 | Sb 70%, O 23% |
| 237.8 | 42.0 | A | 244 | 0.9 | 43 20 37 | Sb 50%, O 45% |
| 241.9 | 41.3 | A | 66.7 | 0.2 | 38 55 7 | O 53%, Sb 41% |
| 244.8 | 40.8 | A | 67.7 | 0.2 | 32 36 33 | O 74%, Sb 23% |
| 248.3 | 40.3 | A | 17.0 | 0.1 | 54 11 34 | O 59%, Sb 37% |
| 252.1 | 39.7 | A | 29.6 | 0.1 | 1 0 99 | O 68%, Sb 32% |
| 254.9 | 39.2 | A | 81.3 | 0.3 | 5 46 49 | O 64%, Sb 27% |
| 257.5 | 38.8 | A | 123 | 0.4 | 78 2 20 | O 70%, Sb 27% |
| 264.9 | 37.7 | A | 29.6 | 0.1 | 16 74 10 | O 67%, Sb 25% |
| 266.9 | 37.5 | A | 285 | 1.0 | 73 27 0 | O 68%, Sb 30% |
| 268.3 | 37.3 | A | 52.3 | 0.2 | 63 29 8 | O 73%, Sb 23% |
| 273.1 | 36.6 | A | 195 | 0.7 | 7 27 66 | O 71%, Sb 28% |
| 277.6 | 36.0 | A | 286 | 1.0 | 77 3 21 | O 66%, Sb 32% |
| 279.2 | 35.8 | A | 450 | 1.6 | 99 0 0 | O 80%, Sb 16% |
| 281.8 | 35.5 | A | 202 | 0.7 | 15 74 11 | O 75%, Sb 21% |
| 283.2 | 35.3 | A | 522 | 1.9 | 95 0 4 | O 77%, Sb 22% |
| 288.4 | 34.7 | A | 240 | 0.9 | 0 46 54 | O 77%, Sb 21% |
| 299.2 | 33.4 | A | 113 | 0.4 | 47 35 18 | O 80%, Sb 19% |
| 303.2 | 33.0 | A | 479 | 1.7 | 45 4 51 | O 81%, Sb 17% |
| 307.6 | 32.5 | A | 354 | 1.3 | 66 11 23 | O 82%, Sb 16% |
| 310.6 | 32.2 | A | 173 | 0.6 | 25 35 40 | O 83%, Sb 15% |
| 315.1 | 31.7 | A | 127 | 0.5 | 59 3 38 | O 81%, Sb 16% |
| 323.5 | 30.9 | A | 1138 | 4.0 | 39 1 60 | O 85% |
| 325.5 | 30.7 | A | 207 | 0.7 | 28 9 63 | O 85% |
| 333.8 | 30.0 | A | 492 | 1.7 | 16 62 22 | O 77%, Sb 21% |
| 342.2 | 29.2 | A | 702 | 2.5 | 2 91 7 | O 80%, Sb 20%; stretches Sb–O |
| 352.1 | 28.4 | A | 276 | 1.0 | 16 40 44 | O 78% |
| 358.9 | 27.9 | A | 447 | 1.6 | 20 14 66 | O 81%, Sb 17% |
| 365.1 | 27.4 | A | 46.2 | 0.2 | 55 42 4 | O 80%, Sb 17% |
| 369.3 | 27.1 | A | 85.0 | 0.3 | 13 67 20 | O 84% |
| 374.5 | 26.7 | A | 931 | 3.3 | 48 14 38 | O 86% |
| 378.2 | 26.4 | A | 72.4 | 0.3 | 33 38 29 | O 85% |
| 390.5 | 25.6 | A | 263 | 0.9 | 10 2 88 | O 83%, Sb 16%; stretches Sb–O |
| 395.8 | 25.3 | A | 440 | 1.6 | 48 26 26 | O 84%, Sb 16%; stretches Sb–O |
| 396.5 | 25.2 | A | 340 | 1.2 | 6 17 77 | O 86%; stretches Sb–O |
| 403.1 | 24.8 | A | 991 | 3.5 | 6 32 61 | O 87%; stretches Sb–O |
| 407.8 | 24.5 | A | 161 | 0.6 | 71 13 16 | O 87%; stretches Sb–O |
| 410.3 | 24.4 | A | 34.9 | 0.1 | 19 39 42 | O 84% |
| 415.9 | 24.0 | A | 68.1 | 0.2 | 44 3 53 | O 89%; stretches Sb–O |
| 421.7 | 23.7 | A | 60.2 | 0.2 | 42 30 28 | O 86% |
| 426.9 | 23.4 | A | 255 | 0.9 | 27 14 59 | O 88%; stretches Sb–O |
| 432.2 | 23.1 | A | 167 | 0.6 | 89 5 6 | O 90%; stretches Sb–O |
| 438.2 | 22.8 | A | 349 | 1.2 | 0 89 11 | O 89%; stretches Sb–O |
| 440.7 | 22.7 | A | 198 | 0.7 | 2 1 97 | O 91%; stretches Sb–O |
| 447.1 | 22.4 | A | 99.9 | 0.4 | 65 7 28 | O 91%; stretches Sb–O |
| 452.6 | 22.1 | A | 0.941 | 0.0 | 35 62 2 | O 92%; stretches Sb–O |
| 458.4 | 21.8 | A | 171 | 0.6 | 26 4 70 | O 91%; stretches Sb–O |
| 463.0 | 21.6 | A | 289 | 1.0 | 25 0 75 | O 91%; stretches Sb–O |
| 465.9 | 21.5 | A | 94.7 | 0.3 | 75 25 0 | O 91%; stretches Sb–O |
| 469.0 | 21.3 | A | 24.8 | 0.1 | 1 36 63 | O 91%; stretches Sb–O |
| 472.9 | 21.1 | A | 138 | 0.5 | 55 1 44 | O 91%; stretches Sb–O |
| 477.3 | 21.0 | A | 24.1 | 0.1 | 4 26 70 | O 92%; stretches Sb–O |
| 479.8 | 20.8 | A | 195 | 0.7 | 37 45 18 | O 92%; stretches Sb–O |
| 486.3 | 20.6 | A | 61.9 | 0.2 | 15 32 53 | O 90%; stretches Sb–O |
| 491.8 | 20.3 | A | 28.1 | 0.1 | 3 55 42 | O 87%; stretches Sb–O |
| 498.2 | 20.1 | A | 12.3 | 0.0 | 75 10 15 | O 89%; stretches Sb–O |
| 505.7 | 19.8 | A | 152 | 0.5 | 79 0 21 | O 92%; stretches Sb–O |
| 510.1 | 19.6 | A | 372 | 1.3 | 58 33 9 | O 93%; stretches Sb–O |
| 515.8 | 19.4 | A | 1026 | 3.6 | 16 48 36 | O 92%; stretches Sb–O |
| 522.9 | 19.1 | A | 161 | 0.6 | 21 28 50 | O 93%; stretches Sb–O |
| 525.9 | 19.0 | A | 983 | 3.5 | 42 19 38 | O 93%; stretches Sb–O |
| 527.1 | 19.0 | A | 790 | 2.8 | 81 8 11 | O 92%; stretches Sb–O |
| 538.1 | 18.6 | A | 192 | 0.7 | 59 4 36 | O 93%; stretches Sb–O |
| 556.5 | 18.0 | A | 556 | 2.0 | 4 86 9 | O 92%; stretches Sb–O |
| 560.3 | 17.8 | A | 604 | 2.1 | 6 55 39 | O 94%; stretches Sb–O |
| 567.0 | 17.6 | A | 484 | 1.7 | 34 59 7 | O 94%; stretches Sb–O |
| 570.5 | 17.5 | A | 203 | 0.7 | 34 32 34 | O 96%; stretches Sb–O |
| 572.6 | 17.5 | A | 78.4 | 0.3 | 4 64 32 | O 94%; stretches Sb–O |
| 580.9 | 17.2 | A | 94.9 | 0.3 | 3 80 16 | O 95%; stretches Sb–O |
| 586.8 | 17.0 | A | 135 | 0.5 | 63 37 1 | O 94%; stretches Sb–O |
| 592.6 | 16.9 | A | 688 | 2.4 | 9 64 28 | O 96%; stretches Sb–O |
| 602.3 | 16.6 | A | 100 | 0.4 | 30 21 49 | O 95%; stretches Sb–O |
| 609.7 | 16.4 | A | 142 | 0.5 | 10 14 76 | O 94%; stretches Sb–O |
| 616.3 | 16.2 | A | 330 | 1.2 | 24 46 30 | O 95%; stretches Sb–O |
| 626.4 | 16.0 | A | 589 | 2.1 | 52 14 33 | O 95%; stretches Sb–O |
| 633.9 | 15.8 | A | 72.8 | 0.3 | 86 5 9 | O 94%; stretches Sb–O |
| 642.3 | 15.6 | A | 175 | 0.6 | 0 41 59 | O 95%; stretches Sb–O |
| 645.2 | 15.5 | A | 14.6 | 0.1 | 1 69 30 | O 96%; stretches Sb–O |
| 647.5 | 15.4 | A | 196 | 0.7 | 50 50 0 | O 96%; stretches Sb–O |
| 654.7 | 15.3 | A | 192 | 0.7 | 63 18 19 | O 95%; stretches Sb–O |
| 659.0 | 15.2 | A | 1235 | 4.4 | 6 91 3 | O 95%; stretches Sb–O |
| 668.5 | 15.0 | A | 482 | 1.7 | 59 1 40 | O 95%; stretches Sb–O |
| 674.5 | 14.8 | A | 161 | 0.6 | 84 2 14 | O 94%; stretches Sb–O |
| 679.5 | 14.7 | A | 177 | 0.6 | 17 36 46 | O 94%; stretches Sb–O |
| 680.8 | 14.7 | A | 163 | 0.6 | 30 69 1 | O 95%; stretches Sb–O |
| 687.9 | 14.5 | A | 148 | 0.5 | 0 94 6 | O 95%; stretches Sb–O |
| 697.7 | 14.3 | A | 303 | 1.1 | 19 76 4 | O 95%; stretches Sb–O |
| 707.5 | 14.1 | A | 28.3 | 0.1 | 35 64 1 | O 94%; stretches Sb–O |
| 709.1 | 14.1 | A | 194 | 0.7 | 93 2 5 | O 94%; stretches Sb–O |
| 714.1 | 14.0 | A | 108 | 0.4 | 4 8 89 | O 94%; stretches Sb–O |
| 717.4 | 13.9 | A | 32.9 | 0.1 | 58 4 37 | O 95%; stretches Sb–O |
| 725.9 | 13.8 | A | 13.2 | 0.0 | 66 32 2 | O 95%; stretches Sb–O |
| 732.0 | 13.7 | A | 75.3 | 0.3 | 33 14 53 | O 95%; stretches Sb–O |
| 740.6 | 13.5 | A | 30.0 | 0.1 | 30 69 1 | O 94%; stretches Sb–O |
| 745.6 | 13.4 | A | 217 | 0.8 | 13 72 15 | O 95%; stretches Sb–O |
| 750.3 | 13.3 | A | 261 | 0.9 | 37 63 1 | O 94%; stretches Sb–O |
| 757.4 | 13.2 | A | 165 | 0.6 | 84 13 3 | O 94%; stretches Sb–O |
| 765.0 | 13.1 | A | 350 | 1.2 | 24 49 27 | O 95%; stretches Sb–O |
| 783.8 | 12.8 | A | 78.7 | 0.3 | 5 26 69 | O 95%; stretches Sb–O |

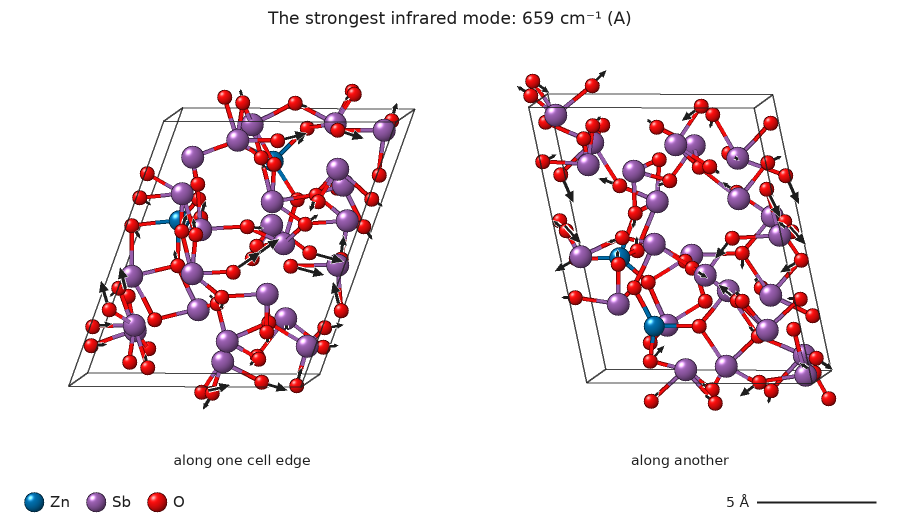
The strongest infrared mode of polymorph S1 of ZnSb12O19, at 659 cm⁻¹ (A). Its kinetic energy and motion: O 95%; stretches Sb–O. The arrows give the atoms' displacements, much enlarged and seen along two edges of the cell. Those under 15% of the largest are left out.

## The spectrum

A line's oscillator tensor is S(αβ) = 4π(e²/4πε₀) p(α) p(β)/V, with e²/4πε₀ = 14.400 eV Å and V = 1073.16 Å³, times 521.47² to put it in cm⁻². With ε∞, from the permittivity's run, in the last row:

| cm⁻¹ | S xx | yy | zz | yz | xz | xy |
| --- | --- | --- | --- | --- | --- | --- |
| 36.2 | 2451 | 103 | 759 | 280 | 1364 | 502 |
| 38.5 | 230 | 0 | 219 | 1 | -225 | -1 |
| 40.7 | 340 | 393 | 871 | -585 | 544 | -366 |
| 42.7 | 2017 | 626 | 31 | 140 | 251 | 1124 |
| 44.9 | 3 | 1357 | 5 | -82 | -4 | 64 |
| 47.2 | 36 | 804 | 4 | 60 | 13 | 170 |
| 48.9 | 2140 | 911 | 371 | 582 | 891 | 1397 |
| 50.6 | 25 | 551 | 339 | -432 | -92 | 117 |
| 52.8 | 1127 | 126 | 10 | -35 | 104 | -377 |
| 55.4 | 58 | 259 | 620 | -401 | -190 | 123 |
| 57.1 | 16 | 96 | 90 | 93 | 38 | 39 |
| 59.3 | 1334 | 14 | 68 | -30 | 301 | -135 |
| 61.8 | 105 | 34 | 418 | -119 | 209 | -60 |
| 62.3 | 113 | 771 | 259 | -447 | -171 | 296 |
| 64.0 | 126 | 178 | 18 | 57 | -48 | -150 |
| 68.0 | 1950 | 318 | 805 | -506 | 1253 | -788 |
| 69.9 | 371 | 239 | 498 | 345 | 430 | 298 |
| 71.3 | 1623 | 130 | 806 | -324 | 1144 | -460 |
| 72.2 | 52 | 35 | 315 | 105 | -127 | -43 |
| 76.7 | 64 | 456 | 217 | -315 | -118 | 170 |
| 77.3 | 576 | 1659 | 864 | -1197 | 705 | -978 |
| 81.0 | 366 | 194 | 879 | -413 | 567 | -266 |
| 81.9 | 98 | 1912 | 826 | -1257 | -285 | 434 |
| 84.4 | 2481 | 718 | 334 | -490 | -910 | 1335 |
| 85.4 | 82 | 2 | 128 | 15 | -103 | -12 |
| 88.4 | 4 | 926 | 0 | -20 | -1 | 64 |
| 90.7 | 2 | 17 | 71 | 35 | 12 | 6 |
| 91.1 | 1348 | 11 | 158 | -41 | 462 | -120 |
| 93.0 | 121 | 834 | 583 | -698 | 266 | -318 |
| 96.7 | 56 | 29 | 470 | 117 | -163 | -40 |
| 97.5 | 60 | 2447 | 422 | 1016 | 159 | 383 |
| 100.2 | 405 | 48 | 364 | -132 | 384 | -140 |
| 101.4 | 166 | 158 | 434 | -262 | 269 | -162 |
| 103.7 | 165 | 758 | 20 | 123 | -57 | -353 |
| 105.6 | 7537 | 0 | 1527 | 13 | 3392 | 29 |
| 107.1 | 1567 | 27 | 99 | 52 | -393 | -207 |
| 109.9 | 1402 | 564 | 157 | 298 | 470 | 889 |
| 111.0 | 643 | 0 | 760 | -19 | 699 | -17 |
| 112.7 | 6 | 789 | 107 | -291 | 26 | -70 |
| 114.5 | 1 | 7 | 300 | 46 | -13 | -2 |
| 118.6 | 2006 | 139 | 172 | 155 | 588 | 528 |
| 119.6 | 553 | 296 | 1146 | -583 | 796 | -405 |
| 123.7 | 80 | 4 | 146 | -24 | 108 | -18 |
| 126.1 | 4667 | 193 | 430 | -288 | 1416 | -949 |
| 129.5 | 1685 | 2707 | 266 | -849 | -670 | 2136 |
| 130.0 | 3360 | 1396 | 214 | 547 | 848 | 2166 |
| 131.1 | 3716 | 9 | 0 | 0 | -5 | -178 |
| 134.2 | 388 | 1461 | 4355 | -2522 | 1300 | -753 |
| 138.0 | 642 | 1432 | 741 | 1031 | 690 | 959 |
| 139.2 | 106 | 51 | 1219 | -249 | -359 | 73 |
| 140.5 | 904 | 560 | 17 | 98 | -124 | -712 |
| 141.8 | 530 | 670 | 63 | -206 | 183 | -596 |
| 145.3 | 4406 | 453 | 289 | 362 | 1128 | 1413 |
| 146.0 | 284 | 0 | 80 | -1 | -151 | 1 |
| 149.4 | 162 | 114 | 15 | 41 | -49 | -136 |
| 151.4 | 1288 | 1798 | 52 | -304 | 258 | -1522 |
| 153.1 | 8616 | 176 | 770 | -368 | 2576 | -1233 |
| 154.0 | 1774 | 3005 | 119 | -598 | 459 | -2309 |
| 156.6 | 856 | 2143 | 2263 | 2202 | 1392 | 1354 |
| 157.9 | 6 | 209 | 93 | 139 | -24 | -36 |
| 160.3 | 3673 | 267 | 106 | 168 | -625 | -990 |
| 164.6 | 123 | 481 | 1277 | -784 | 397 | -244 |
| 165.7 | 224 | 288 | 46 | 115 | 101 | 254 |
| 167.4 | 0 | 2467 | 21 | 228 | -2 | -23 |
| 168.8 | 22 | 689 | 1951 | 1160 | 208 | 124 |
| 170.4 | 8486 | 518 | 99 | 227 | -919 | -2097 |
| 170.9 | 1484 | 26 | 1747 | 212 | 1610 | 195 |
| 173.4 | 2286 | 112 | 11 | -35 | -157 | 506 |
| 176.6 | 81 | 149 | 58 | -93 | 68 | -110 |
| 179.7 | 189 | 230 | 13 | 54 | -49 | -208 |
| 181.4 | 595 | 20 | 1171 | 151 | 835 | 108 |
| 183.7 | 59 | 613 | 1521 | -965 | 300 | -191 |
| 186.6 | 89 | 12 | 3831 | -214 | 583 | -33 |
| 187.9 | 2175 | 302 | 462 | 373 | 1003 | 810 |
| 188.8 | 516 | 1956 | 226 | -666 | 342 | -1005 |
| 193.4 | 5982 | 38 | 63 | -49 | -613 | 474 |
| 195.2 | 280 | 1656 | 4113 | 2610 | 1074 | 681 |
| 196.7 | 59 | 87 | 29 | -50 | 41 | -72 |
| 199.8 | 1547 | 17 | 3152 | 229 | 2208 | 160 |
| 199.9 | 2373 | 255 | 10048 | -1602 | 4884 | -778 |
| 207.6 | 335 | 227 | 180 | 202 | -245 | -275 |
| 208.4 | 175 | 2872 | 1 | -39 | -10 | 709 |
| 211.0 | 3 | 22 | 5213 | -338 | 127 | -8 |
| 214.3 | 2692 | 757 | 3261 | -1571 | 2963 | -1427 |
| 216.5 | 6063 | 2954 | 1 | 42 | 61 | 4232 |
| 219.0 | 1276 | 2490 | 3193 | -2820 | 2018 | -1783 |
| 221.8 | 1501 | 14 | 13 | -14 | -140 | 145 |
| 225.7 | 688 | 416 | 495 | -454 | 584 | -535 |
| 228.0 | 2735 | 1618 | 53 | 293 | 380 | 2104 |
| 231.3 | 4218 | 55 | 288 | 126 | 1103 | 483 |
| 233.0 | 3004 | 116 | 40 | -68 | 345 | -590 |
| 237.8 | 9914 | 4594 | 8469 | -6237 | 9163 | -6749 |
| 241.9 | 2372 | 3466 | 434 | -1226 | -1014 | 2867 |
| 244.8 | 2012 | 2268 | 2084 | -2174 | -2048 | 2136 |
| 248.3 | 872 | 179 | 550 | 314 | 693 | 395 |
| 252.1 | 17 | 1 | 2765 | -60 | 218 | -5 |
| 254.9 | 364 | 3534 | 3752 | -3641 | 1168 | -1133 |
| 257.5 | 8999 | 222 | 2374 | -726 | 4622 | -1414 |
| 264.9 | 454 | 2065 | 266 | -741 | -347 | 968 |
| 266.9 | 19633 | 7131 | 44 | -557 | 924 | -11832 |
| 268.3 | 3097 | 1438 | 386 | -745 | -1093 | 2110 |
| 273.1 | 1329 | 4985 | 11997 | -7733 | -3994 | 2574 |
| 277.6 | 20640 | 682 | 5590 | -1953 | 10742 | -3752 |
| 279.2 | 42059 | 117 | 112 | 115 | -2175 | -2219 |
| 281.8 | 2880 | 13946 | 2131 | -5451 | -2477 | 6337 |
| 283.2 | 46818 | 146 | 2113 | 555 | 9947 | 2611 |
| 288.4 | 2 | 10467 | 12109 | -11258 | 169 | -157 |
| 299.2 | 5024 | 3668 | 1930 | 2660 | -3114 | -4293 |
| 303.2 | 20089 | 1809 | 23129 | 6468 | 21555 | 6028 |
| 307.6 | 22052 | 3659 | 7627 | -5283 | 12969 | -8983 |
| 310.6 | 4145 | 5657 | 6492 | -6060 | -5187 | 4842 |
| 315.1 | 7128 | 303 | 4553 | 1175 | 5697 | 1471 |
| 323.5 | 42124 | 1083 | 63837 | -8316 | 51856 | -6755 |
| 325.5 | 5554 | 1706 | 12234 | -4569 | 8243 | -3078 |
| 333.8 | 7355 | 28560 | 10322 | 17170 | 8713 | 14494 |
| 342.2 | 1561 | 60039 | 4414 | 16278 | -2625 | -9682 |
| 352.1 | 4094 | 10446 | 11420 | -10922 | 6838 | -6539 |
| 358.9 | 8538 | 5878 | 27626 | -12743 | 15358 | -7084 |
| 365.1 | 2381 | 1809 | 159 | -537 | -616 | 2076 |
| 369.3 | 1048 | 5333 | 1613 | 2933 | -1300 | -2364 |
| 374.5 | 41784 | 12108 | 33713 | 20204 | 37532 | 22493 |
| 378.2 | 2245 | 2585 | 1978 | 2262 | 2108 | 2409 |
| 390.5 | 2421 | 578 | 21721 | -3543 | 7252 | -1183 |
| 395.8 | 19716 | 10799 | 10912 | 10856 | 14668 | 14591 |
| 396.5 | 2007 | 5322 | 24671 | -11459 | -7036 | 3268 |
| 403.1 | 5850 | 30078 | 57259 | -41500 | -18302 | 13265 |
| 407.8 | 10783 | 1987 | 2388 | -2179 | -5075 | 4629 |
| 410.3 | 630 | 1277 | 1378 | -1327 | -932 | 897 |
| 415.9 | 2827 | 210 | 3368 | 841 | 3085 | 770 |
| 421.7 | 2405 | 1700 | 1562 | -1629 | 1938 | -2022 |
| 426.9 | 6524 | 3274 | 14202 | -6819 | 9625 | -4622 |
| 432.2 | 14025 | 717 | 991 | 843 | 3728 | 3172 |
| 438.2 | 77 | 29172 | 3597 | -10244 | -528 | 1502 |
| 440.7 | 366 | 169 | 18127 | 1749 | -2575 | -248 |
| 447.1 | 6112 | 696 | 2585 | -1341 | 3975 | -2062 |
| 452.6 | 31 | 55 | 2 | -10 | 8 | -42 |
| 458.4 | 4114 | 663 | 11340 | 2743 | 6831 | 1652 |
| 463.0 | 6816 | 22 | 20339 | -673 | 11774 | -389 |
| 465.9 | 6653 | 2233 | 20 | -209 | -361 | 3854 |
| 469.0 | 26 | 846 | 1466 | 1113 | -195 | -148 |
| 472.9 | 7164 | 137 | 5710 | -885 | 6396 | -991 |
| 477.3 | 89 | 587 | 1595 | -968 | 376 | -228 |
| 479.8 | 6733 | 8257 | 3342 | 5253 | 4744 | 7456 |
| 486.3 | 869 | 1891 | 3066 | 2408 | 1632 | 1281 |
| 491.8 | 78 | 1450 | 1114 | 1271 | -294 | -336 |
| 498.2 | 872 | 115 | 171 | 140 | -386 | -317 |
| 505.7 | 11287 | 25 | 3000 | -275 | -5819 | 534 |
| 510.1 | 20355 | 11593 | 3019 | -5916 | 7839 | -15361 |
| 515.8 | 15524 | 45911 | 35113 | -40150 | -23347 | 26697 |
| 522.9 | 3249 | 4319 | 7618 | -5736 | 4975 | -3746 |
| 525.9 | 38941 | 17982 | 35587 | -25297 | -37226 | 26462 |
| 527.1 | 60206 | 5616 | 8483 | -6902 | -22599 | 18389 |
| 538.1 | 10749 | 755 | 6595 | -2231 | -8420 | 2848 |
| 556.5 | 2229 | 45220 | 4890 | 14871 | -3302 | -10040 |
| 560.3 | 3500 | 31397 | 21881 | 26211 | -8751 | -10483 |
| 567.0 | 15501 | 26979 | 3070 | 9101 | -6898 | -20450 |
| 570.5 | 6566 | 6058 | 6507 | -6278 | -6536 | 6307 |
| 572.6 | 289 | 4708 | 2380 | -3348 | -829 | 1166 |
| 580.9 | 308 | 7157 | 1458 | -3230 | 670 | -1485 |
| 586.8 | 7981 | 4688 | 76 | -595 | -777 | 6117 |
| 592.6 | 5628 | 41252 | 17866 | 27148 | -10027 | -15237 |
| 602.3 | 2821 | 2014 | 4590 | -3041 | -3599 | 2384 |
| 609.7 | 1316 | 1937 | 10105 | 4424 | 3646 | 1596 |
| 616.3 | 7551 | 14231 | 9237 | 11465 | -8351 | -10366 |
| 626.4 | 29016 | 7883 | 18494 | 12074 | -23165 | -15124 |
| 633.9 | 5880 | 335 | 630 | -459 | 1924 | -1404 |
| 642.3 | 62 | 6757 | 9683 | -8089 | 775 | -648 |
| 645.2 | 14 | 951 | 410 | 625 | -75 | -114 |
| 647.5 | 9134 | 9258 | 39 | -602 | -598 | 9196 |
| 654.7 | 11296 | 3261 | 3480 | 3369 | 6270 | 6069 |
| 659.0 | 6738 | 105334 | 4055 | 20668 | -5227 | -26640 |
| 668.5 | 26757 | 525 | 18057 | -3080 | -21981 | 3749 |
| 674.5 | 12767 | 231 | 2177 | 709 | -5272 | -1717 |
| 679.5 | 2874 | 6043 | 7734 | 6836 | 4715 | 4167 |
| 680.8 | 4578 | 10579 | 195 | 1435 | 944 | 6959 |
| 687.9 | 12 | 13067 | 860 | 3351 | -101 | -395 |
| 697.7 | 5497 | 21794 | 1222 | -5160 | -2592 | 10945 |
| 707.5 | 939 | 1694 | 28 | 219 | 163 | 1261 |
| 709.1 | 17007 | 407 | 871 | 595 | -3849 | -2631 |
| 714.1 | 402 | 765 | 9021 | -2628 | 1905 | -555 |
| 717.4 | 1810 | 130 | 1159 | -389 | 1448 | -486 |
| 725.9 | 823 | 396 | 24 | -98 | 142 | -571 |
| 732.0 | 2338 | 1010 | 3735 | 1942 | -2955 | -1537 |
| 740.6 | 844 | 1962 | 17 | 184 | -121 | -1287 |
| 745.6 | 2687 | 14762 | 3005 | -6661 | 2842 | -6298 |
| 750.3 | 9050 | 15389 | 138 | 1456 | 1117 | 11801 |
| 757.4 | 13082 | 2028 | 457 | -962 | 2444 | -5151 |
| 765.0 | 8054 | 15994 | 8875 | -11914 | -8454 | 11350 |
| 783.8 | 373 | 1944 | 5088 | -3145 | 1378 | -852 |
| ε∞ | 4.818 | 4.749 | 4.614 | -0.169 | 0.103 | 0.072 |

Each line is a damped oscillator, which adds S/(ω₀² − ω² − iγω) to ε∞. A harmonic calculation gives no γ, so for drawing and tabulating the curves it is set to 3 cm⁻¹ plus 2% of ω₀, which is a setting and not a result. The peaks' heights rest on that, and their areas don't. With the complex index N = √ε, the reflectivity at normal incidence is |(N − 1)/(N + 1)|² and the absorption coefficient is 4πω Im N, with ω in cm⁻¹. Where a line is strong enough for its longitudinal frequency to lie well above it compared with the damping, the real part of the permittivity along its polarisation is negative over much of the range between the two, so light of that polarisation is strongly reflected there (a reststrahlen band), with a peak reflectivity that depends on the assumed damping. The permittivity has off-diagonal entries, which mix the polarisations, so these curves from its diagonal are approximate.

| cm⁻¹ | ε xx (real, imaginary) | ε yy (real, imaginary) | ε zz (real, imaginary) | Reflectivity along x, y, z (%) | Mean absorption (cm⁻¹) |
| --- | --- | --- | --- | --- | --- |
| 10 | 21.72, 0.16 | 14.62, 0.07 | 14.76, 0.07 | 41.8 34.3 34.4 | 1.47 |
| 20 | 23.14, 0.47 | 15.20, 0.19 | 15.33, 0.19 | 43.0 35.0 35.2 | 8.17 |
| 30 | 28.04, 2.24 | 16.77, 0.57 | 17.25, 0.85 | 46.6 36.9 37.5 | 48.1 |
| 40 | 21.26, 11.49 | 21.32, 5.59 | 14.09, 7.40 | 45.1 42.4 37.2 | 463 |
| 50 | 12.51, 12.12 | 7.44, 9.41 | 13.34, 4.06 | 40.8 35.2 33.8 | 759 |
| 60 | 14.10, 7.45 | 11.85, 2.97 | 13.92, 3.06 | 37.2 31.1 34.0 | 451 |
| 70 | 13.98, 9.88 | 12.19, 3.19 | 13.16, 6.43 | 39.3 31.8 35.4 | 753 |
| 80 | 15.92, 4.48 | 11.71, 6.91 | 11.76, 5.47 | 37.0 34.5 33.0 | 773 |
| 90 | 15.37, 4.88 | 9.14, 3.97 | 11.45, 2.23 | 36.7 27.9 30.1 | 598 |
| 100 | 20.65, 5.27 | 7.20, 4.13 | 11.56, 3.37 | 41.8 25.1 31.0 | 757 |
| 110 | 9.26, 9.47 | 9.44, 2.61 | 10.85, 3.15 | 36.0 27.0 29.8 | 1062 |
| 120 | 14.89, 6.69 | 10.61, 1.83 | 11.29, 3.06 | 37.4 28.6 30.4 | 793 |
| 130 | 11.79, 15.13 | 10.61, 6.98 | 13.61, 3.44 | 43.9 33.5 33.8 | 1855 |
| 140 | 12.93, 6.12 | 8.66, 4.04 | 8.78, 3.84 | 34.9 27.2 27.2 | 1251 |
| 150 | 15.21, 9.79 | 11.34, 4.38 | 11.92, 1.89 | 40.1 31.5 30.7 | 1327 |
| 160 | 8.12, 7.95 | 7.06, 3.38 | 11.47, 2.69 | 32.9 23.6 30.4 | 1533 |
| 170 | 10.74, 11.59 | 6.66, 3.42 | 11.62, 4.40 | 39.5 22.9 31.9 | 2043 |
| 180 | 8.68, 3.43 | 8.84, 1.47 | 14.10, 3.31 | 26.5 25.1 34.4 | 947 |
| 190 | 11.97, 5.45 | 9.04, 2.60 | 12.87, 4.91 | 33.3 26.3 33.9 | 1488 |
| 200 | 9.94, 5.18 | 9.56, 1.66 | 9.60, 11.69 | 30.5 26.6 39.3 | 2284 |
| 210 | 13.88, 3.58 | 10.23, 3.14 | 9.93, 6.14 | 34.2 28.8 31.7 | 1668 |
| 220 | 12.13, 5.91 | 8.77, 3.51 | 7.76, 4.01 | 33.9 26.8 25.8 | 1940 |
| 230 | 14.89, 7.41 | 10.22, 2.40 | 11.12, 2.41 | 37.9 28.2 29.7 | 1605 |
| 240 | 11.53, 8.05 | 10.34, 4.67 | 9.95, 5.23 | 35.6 30.4 30.6 | 2650 |
| 250 | 15.49, 4.78 | 10.14, 2.65 | 11.78, 4.03 | 36.7 28.2 31.8 | 1666 |
| 260 | 19.41, 8.87 | 11.78, 3.21 | 11.10, 3.47 | 42.4 31.2 30.4 | 2136 |
| 270 | 19.96, 15.87 | 10.50, 5.98 | 15.42, 5.72 | 47.1 32.1 37.2 | 3700 |
| 280 | 9.79, 39.39 | 11.26, 7.76 | 12.06, 6.82 | 61.1 35.0 34.7 | 7002 |
| 290 | -5.67, 11.82 | 6.38, 6.22 | 11.74, 7.47 | 57.1 28.4 35.1 | 6355 |
| 300 | 6.57, 12.64 | 8.94, 4.06 | 17.02, 9.85 | 40.5 27.7 41.4 | 4740 |
| 310 | -0.98, 14.33 | 9.37, 4.87 | 11.48, 11.30 | 49.6 29.4 39.5 | 6574 |
| 320 | 3.91, 13.88 | 12.18, 3.46 | 17.14, 18.44 | 43.6 31.9 48.0 | 6418 |
| 330 | -6.02, 8.90 | 16.97, 9.15 | -2.52, 12.96 | 58.5 40.9 50.9 | 9363 |
| 340 | -1.83, 3.98 | 10.62, 19.39 | 2.66, 6.21 | 40.9 48.1 28.2 | 7961 |
| 350 | 2.51, 3.65 | -0.71, 9.43 | 7.87, 7.21 | 18.6 42.9 31.4 | 6479 |
| 360 | 3.91, 5.24 | 1.72, 5.35 | 4.67, 10.75 | 24.5 26.7 37.9 | 6665 |
| 370 | 6.84, 8.35 | 4.25, 5.36 | 8.19, 8.75 | 33.0 24.9 34.3 | 6078 |
| 380 | -1.66, 7.21 | 3.24, 3.98 | 4.28, 8.31 | 42.5 19.9 32.9 | 7468 |
| 390 | 2.93, 5.20 | 7.01, 4.08 | 9.42, 12.51 | 24.6 24.7 40.3 | 6107 |
| 400 | 0.67, 6.30 | 5.47, 8.66 | 2.17, 18.16 | 32.4 33.4 50.2 | 10164 |
| 410 | 0.26, 4.73 | 0.80, 4.61 | -6.07, 8.70 | 29.0 26.4 58.8 | 9923 |
| 420 | 2.18, 3.36 | 3.76, 2.57 | -1.06, 4.89 | 17.5 15.3 36.3 | 5856 |
| 430 | 2.42, 4.75 | 5.60, 3.50 | -0.02, 5.17 | 23.3 21.2 31.6 | 6350 |
| 440 | 2.04, 2.71 | 2.50, 6.08 | 0.89, 6.20 | 14.2 28.0 31.5 | 7167 |
| 450 | 3.27, 2.62 | 2.89, 1.98 | 1.15, 3.90 | 14.6 11.5 22.1 | 4596 |
| 460 | 4.52, 3.55 | 4.75, 1.46 | 1.97, 6.29 | 19.6 15.0 29.5 | 5078 |
| 470 | 3.75, 3.64 | 5.84, 1.72 | 0.02, 4.22 | 19.0 18.4 28.3 | 5237 |
| 480 | 3.93, 3.07 | 6.35, 2.59 | 0.96, 2.94 | 17.3 20.9 17.9 | 4550 |
| 490 | 5.58, 2.24 | 6.94, 2.02 | 2.36, 2.19 | 18.6 21.4 11.6 | 3081 |
| 500 | 8.32, 3.82 | 9.02, 2.54 | 4.58, 2.45 | 26.4 26.2 16.7 | 3388 |
| 510 | 8.00, 8.09 | 10.54, 6.81 | 6.49, 5.44 | 33.1 33.2 26.8 | 7043 |
| 520 | 7.38, 10.98 | 4.80, 8.39 | 3.14, 8.82 | 37.8 32.9 34.9 | 10963 |
| 530 | -3.84, 13.06 | 3.15, 5.24 | -2.15, 7.03 | 53.5 24.6 44.3 | 14099 |
| 540 | -3.57, 5.09 | 6.03, 3.31 | -0.81, 3.31 | 51.6 21.6 31.8 | 9761 |
| 550 | -0.74, 2.60 | 9.45, 6.04 | 1.46, 2.66 | 30.2 31.0 14.7 | 7229 |
| 560 | 1.12, 3.05 | 4.51, 11.57 | 1.27, 4.61 | 18.0 39.5 24.9 | 10194 |
| 570 | 0.32, 3.63 | 0.50, 7.96 | 0.27, 3.27 | 24.5 37.1 23.3 | 10627 |
| 580 | 1.00, 2.18 | 1.93, 5.08 | 1.11, 2.13 | 13.1 25.3 12.5 | 7200 |
| 590 | 1.45, 2.38 | 2.49, 6.51 | 2.05, 2.97 | 13.1 29.4 15.6 | 7902 |
| 600 | 2.00, 1.82 | 0.39, 4.12 | 1.48, 2.71 | 9.4 26.1 15.0 | 7184 |
| 610 | 3.06, 2.04 | 2.30, 3.03 | 1.72, 3.00 | 12.0 15.8 16.1 | 6013 |
| 620 | 3.51, 3.27 | 2.70, 3.16 | 1.43, 2.97 | 17.4 16.4 16.6 | 6808 |
| 630 | 1.71, 3.88 | 3.66, 2.77 | 0.67, 2.72 | 20.6 15.8 18.1 | 7493 |
| 640 | 2.09, 2.52 | 5.54, 3.62 | 1.17, 2.11 | 13.2 21.4 12.1 | 6146 |
| 650 | 2.73, 3.13 | 6.46, 6.59 | 1.40, 1.76 | 16.3 29.2 9.2 | 7276 |
| 660 | 2.41, 3.63 | 0.72, 11.07 | 1.80, 2.06 | 18.6 42.7 10.7 | 10919 |
| 670 | 1.31, 4.46 | -1.65, 4.95 | 1.17, 2.61 | 24.1 39.9 15.3 | 11408 |
| 680 | 0.07, 2.94 | -0.10, 4.08 | 0.64, 1.81 | 23.2 28.6 12.7 | 9812 |
| 690 | 0.82, 1.70 | -0.18, 3.67 | 0.96, 0.99 | 10.7 27.8 4.8 | 7445 |
| 700 | 1.51, 1.82 | -0.69, 3.08 | 1.53, 0.80 | 9.5 30.4 3.3 | 6904 |
| 710 | 1.15, 2.21 | -0.20, 1.63 | 1.87, 1.09 | 12.8 21.7 5.4 | 6426 |
| 720 | 1.06, 1.30 | 0.79, 1.11 | 1.54, 0.98 | 6.7 6.5 4.2 | 4420 |
| 730 | 1.66, 1.04 | 1.71, 1.19 | 1.79, 0.75 | 4.7 5.6 3.7 | 3340 |
| 740 | 2.16, 1.19 | 2.32, 2.00 | 1.95, 0.64 | 6.5 10.7 3.8 | 3809 |
| 750 | 2.12, 1.85 | 1.30, 2.77 | 2.11, 0.62 | 9.7 15.8 4.3 | 5462 |
| 760 | 1.30, 1.89 | 0.84, 2.11 | 2.29, 0.78 | 10.2 13.5 5.4 | 5742 |
| 770 | 0.95, 1.06 | 0.40, 1.48 | 1.99, 0.75 | 5.3 12.6 4.3 | 4841 |
| 780 | 1.33, 0.50 | 0.80, 0.76 | 2.10, 0.58 | 1.6 3.8 4.2 | 2629 |
| 790 | 1.67, 0.30 | 1.15, 0.46 | 2.04, 0.41 | 1.9 1.2 3.5 | 1553 |
| 800 | 1.93, 0.20 | 1.50, 0.29 | 2.21, 0.20 | 2.8 1.3 3.9 | 867 |
| 810 | 2.14, 0.15 | 1.77, 0.21 | 2.39, 0.13 | 3.6 2.1 4.6 | 586 |
| 820 | 2.31, 0.12 | 1.99, 0.16 | 2.53, 0.10 | 4.3 3.0 5.2 | 442 |
| 830 | 2.45, 0.10 | 2.17, 0.13 | 2.64, 0.08 | 4.9 3.7 5.7 | 355 |
| 840 | 2.57, 0.09 | 2.33, 0.11 | 2.74, 0.07 | 5.4 4.4 6.1 | 297 |
| 850 | 2.68, 0.08 | 2.46, 0.10 | 2.82, 0.06 | 5.9 4.9 6.4 | 255 |
| 860 | 2.78, 0.07 | 2.58, 0.09 | 2.90, 0.05 | 6.3 5.4 6.8 | 223 |
| 870 | 2.87, 0.06 | 2.68, 0.08 | 2.97, 0.05 | 6.6 5.9 7.1 | 198 |
| 880 | 2.95, 0.05 | 2.78, 0.07 | 3.03, 0.04 | 7.0 6.3 7.3 | 179 |
| 890 | 3.02, 0.05 | 2.86, 0.06 | 3.09, 0.04 | 7.3 6.6 7.6 | 162 |
| 900 | 3.09, 0.04 | 2.94, 0.06 | 3.14, 0.04 | 7.5 6.9 7.8 | 148 |
| 910 | 3.15, 0.04 | 3.02, 0.05 | 3.20, 0.03 | 7.8 7.2 8.0 | 137 |

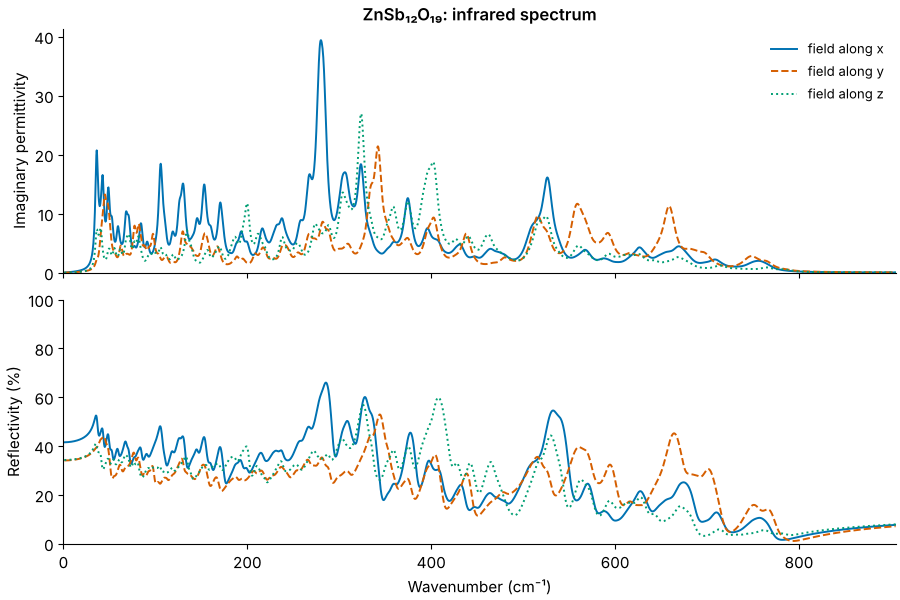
The imaginary permittivity (top) and the reflectivity at normal incidence (bottom) of polymorph S1 of ZnSb12O19, for light polarised along each Cartesian axis. Each line has an assumed width of 3 cm⁻¹ plus 2% of its frequency.

Without damping, the widest bands of negative permittivity are 538–552 cm⁻¹ along x; 659–674 cm⁻¹ along y; 526–536 cm⁻¹ along z. The widest bands were found on a grid that stops at some weak modes' narrow breaks and steps over others; with no break under 0.5 cm⁻¹ ending one, the widest is 403–415 cm⁻¹ along z; only bands with an end that moves by over 3% are named, and only for this ordering.

## Error bars

The whole strength is 28192 ± 14 km/mol per formula unit. Worked out again, it changes by 13.7 with the Born charges raised by the program's estimate of their error.

The error bars are numerical, and rounded up. They leave out the functional's own error, which is usually the larger, and all effects of temperature.

## Limits

Widths are assumed. Overtones, combinations, free carriers and the shifts that a powder's grains cause are left out.
